# Raman spectra of a single crystal: Be6Si2SeCl24, polymorph F2

The nominal charges in Be6Si2SeCl24 are Be +2, Si +4, Se +4 and Cl -1.

The state of this polymorph that was run is F2-1.

The modes are from r²SCAN+rVV10, and the response to a field from r²SCAN, in our DFT code.

A single crystal shows a mode's Raman tensor entry by entry. With the laser polarised along i and the analyser along j, a line's area goes as the square of the entry ij, summed over a degenerate mode's partners, times (ν₀ − ν)⁴ (n + 1)/ν, as in a powder. The tensors are those calculated for the Raman spectrum, in the Cartesian axes of the relaxed cell, and are printed in its log.

The largest area is that of the mode at 389 cm⁻¹ (A) in the geometry zz, where the squared entry is 12.2719 Å⁴/amu. With that as 100, at 532 nm and 300 K, the areas are:

| cm⁻¹ | Symmetry | xx | yy | zz | yz | xz | xy |
| --- | --- | --- | --- | --- | --- | --- | --- |
| 33.3 | A | 0.0 | 1.9 | 0.0 | 2.3 | 3.0 | 1.0 |
| 33.8 | A | 0.0 | 2.7 | 1.2 | 0.1 | 1.4 | 1.6 |
| 36.5 | A | 2.7 | 0.9 | 0.2 | 1.5 | 0.3 | 0.1 |
| 39.8 | A | 0.8 | 0.0 | 0.3 | 1.0 | 0.0 | 0.9 |
| 40.8 | A | 6.1 | 0.7 | 0.1 | 2.5 | 1.2 | 0.1 |
| 43.2 | A | 0.1 | 2.7 | 12.0 | 0.2 | 0.0 | 0.1 |
| 50.8 | A | 0.6 | 0.4 | 3.1 | 0.0 | 1.3 | 0.7 |
| 51.9 | A | 5.0 | 6.2 | 0.8 | 1.4 | 4.6 | 0.1 |
| 54.6 | A | 7.8 | 0.2 | 4.4 | 0.5 | 1.1 | 0.0 |
| 56.7 | A | 5.1 | 12.6 | 3.0 | 2.6 | 0.1 | 1.2 |
| 57.5 | A | 2.9 | 8.9 | 3.2 | 1.1 | 0.2 | 0.7 |
| 58.3 | A | 8.6 | 0.3 | 15.7 | 0.1 | 0.6 | 7.4 |
| 61.6 | A | 2.5 | 3.0 | 0.0 | 0.0 | 0.4 | 0.2 |
| 61.9 | A | 14.5 | 16.7 | 1.3 | 0.0 | 0.5 | 0.8 |
| 65.8 | A | 0.2 | 3.8 | 0.1 | 0.1 | 2.2 | 0.6 |
| 66.9 | A | 0.0 | 0.6 | 8.7 | 1.5 | 7.8 | 2.4 |
| 67.7 | A | 5.1 | 0.0 | 1.8 | 0.5 | 0.3 | 2.1 |
| 69.7 | A | 0.1 | 0.3 | 1.6 | 0.4 | 0.6 | 0.0 |
| 71.5 | A | 13.5 | 1.4 | 4.5 | 3.2 | 0.2 | 0.0 |
| 73.9 | A | 43.5 | 4.9 | 16.4 | 7.2 | 1.4 | 0.1 |
| 74.6 | A | 24.3 | 0.1 | 0.7 | 7.9 | 0.4 | 4.4 |
| 76.5 | A | 7.1 | 4.1 | 4.8 | 0.8 | 0.4 | 0.1 |
| 81.8 | A | 0.3 | 0.1 | 6.8 | 0.2 | 2.1 | 0.7 |
| 92.9 | A | 0.6 | 1.7 | 0.0 | 0.2 | 0.0 | 0.3 |
| 94.3 | A | 0.3 | 4.7 | 1.3 | 0.0 | 0.1 | 0.6 |
| 105.1 | A | 31.8 | 0.9 | 2.0 | 9.1 | 2.7 | 2.0 |
| 119.3 | A | 0.1 | 1.2 | 0.1 | 0.1 | 0.0 | 0.5 |
| 120.2 | A | 1.0 | 0.0 | 0.1 | 0.2 | 0.1 | 0.3 |
| 121.1 | A | 0.0 | 1.1 | 0.7 | 0.0 | 0.2 | 0.3 |
| 121.6 | A | 0.0 | 1.9 | 0.1 | 0.1 | 0.0 | 0.2 |
| 124.7 | A | 0.5 | 5.7 | 4.3 | 0.0 | 0.5 | 0.3 |
| 126.5 | A | 0.0 | 0.9 | 0.1 | 0.0 | 0.1 | 0.1 |
| 127.1 | A | 1.0 | 0.1 | 0.2 | 0.0 | 0.1 | 0.0 |
| 129.9 | A | 0.0 | 0.0 | 0.0 | 0.1 | 0.1 | 0.0 |
| 131.2 | A | 0.5 | 1.3 | 0.1 | 0.4 | 0.2 | 0.4 |
| 142.0 | A | 5.9 | 12.8 | 0.1 | 0.3 | 1.3 | 11.6 |
| 150.5 | A | 0.8 | 1.1 | 0.0 | 0.0 | 0.0 | 0.3 |
| 155.1 | A | 0.4 | 0.7 | 0.1 | 0.0 | 20.7 | 28.6 |
| 156.4 | A | 0.1 | 7.3 | 6.9 | 0.8 | 0.4 | 1.4 |
| 159.0 | A | 5.3 | 35.2 | 16.8 | 0.0 | 9.0 | 0.2 |
| 160.6 | A | 9.7 | 4.1 | 18.4 | 4.3 | 5.4 | 14.8 |
| 168.5 | A | 0.1 | 0.2 | 0.1 | 0.0 | 0.0 | 0.3 |
| 173.6 | A | 1.7 | 5.2 | 1.7 | 1.6 | 1.0 | 0.2 |
| 174.1 | A | 2.4 | 0.1 | 5.2 | 0.1 | 2.7 | 0.6 |
| 175.8 | A | 0.0 | 6.0 | 1.3 | 6.0 | 1.4 | 1.9 |
| 176.6 | A | 1.1 | 1.2 | 0.0 | 2.3 | 0.7 | 0.9 |
| 186.1 | A | 44.6 | 3.6 | 9.6 | 13.5 | 4.1 | 2.3 |
| 208.0 | A | 0.2 | 0.0 | 0.1 | 0.4 | 0.1 | 0.1 |
| 208.5 | A | 0.1 | 0.0 | 0.0 | 0.3 | 0.2 | 0.0 |
| 209.4 | A | 0.0 | 0.0 | 0.0 | 0.0 | 0.0 | 0.0 |
| 209.6 | A | 0.9 | 0.0 | 0.0 | 0.5 | 0.1 | 0.2 |
| 214.7 | A | 2.7 | 5.5 | 1.2 | 0.6 | 2.1 | 5.5 |
| 216.3 | A | 0.4 | 0.2 | 0.1 | 1.0 | 0.6 | 0.1 |
| 217.8 | A | 9.4 | 0.0 | 5.6 | 2.1 | 0.4 | 0.0 |
| 219.5 | A | 0.2 | 0.1 | 0.0 | 0.1 | 0.0 | 0.1 |
| 221.1 | A | 1.1 | 0.6 | 0.1 | 0.6 | 0.8 | 0.0 |
| 221.9 | A | 0.0 | 0.0 | 0.0 | 0.0 | 0.0 | 0.1 |
| 222.0 | A | 1.9 | 0.1 | 0.2 | 0.7 | 1.2 | 0.3 |
| 224.5 | A | 3.2 | 0.2 | 1.7 | 1.1 | 0.4 | 0.2 |
| 269.2 | A | 74.0 | 7.0 | 10.7 | 7.9 | 22.2 | 17.2 |
| 272.5 | A | 0.3 | 1.6 | 1.8 | 0.1 | 0.1 | 0.0 |
| 280.3 | A | 0.0 | 0.0 | 0.0 | 0.0 | 0.0 | 0.0 |
| 287.6 | A | 2.4 | 4.0 | 0.0 | 1.5 | 0.2 | 2.0 |
| 316.5 | A | 0.2 | 0.1 | 0.0 | 0.0 | 0.0 | 0.1 |
| 318.4 | A | 0.2 | 0.0 | 0.0 | 0.0 | 0.0 | 0.0 |
| 331.6 | A | 1.0 | 1.4 | 0.0 | 0.0 | 0.0 | 0.3 |
| 332.6 | A | 0.1 | 0.0 | 0.0 | 0.0 | 0.1 | 0.0 |
| 336.9 | A | 29.6 | 34.5 | 15.6 | 0.3 | 1.1 | 0.0 |
| 368.5 | A | 3.4 | 67.4 | 14.3 | 1.6 | 6.4 | 16.5 |
| 389.5 | A | 76.3 | 87.4 | 100.0 | 2.6 | 3.9 | 0.6 |
| 415.1 | A | 19.2 | 9.8 | 17.5 | 0.0 | 0.0 | 0.0 |
| 415.9 | A | 3.2 | 1.8 | 0.1 | 0.2 | 0.1 | 0.5 |
| 416.4 | A | 18.1 | 13.5 | 20.1 | 0.0 | 0.2 | 0.0 |
| 423.0 | A | 0.5 | 0.2 | 0.3 | 0.4 | 0.5 | 0.0 |
| 434.4 | A | 0.0 | 0.0 | 0.5 | 0.7 | 0.0 | 0.0 |
| 435.9 | A | 0.0 | 0.0 | 0.1 | 0.0 | 0.0 | 0.0 |
| 437.4 | A | 0.1 | 0.0 | 0.0 | 0.0 | 0.0 | 0.0 |
| 439.9 | A | 0.0 | 0.0 | 0.0 | 0.0 | 0.0 | 0.0 |
| 491.7 | A | 0.0 | 0.0 | 0.0 | 0.0 | 0.0 | 0.0 |
| 573.1 | A | 0.1 | 5.3 | 4.4 | 0.9 | 0.2 | 0.5 |
| 577.7 | A | 0.0 | 0.1 | 0.3 | 0.0 | 0.1 | 0.4 |
| 583.3 | A | 0.1 | 0.0 | 0.2 | 0.3 | 0.0 | 0.9 |
| 587.0 | A | 0.3 | 0.2 | 0.0 | 0.0 | 0.0 | 0.1 |
| 590.1 | A | 0.0 | 0.0 | 0.1 | 0.6 | 0.0 | 0.0 |
| 591.4 | A | 0.3 | 0.6 | 0.0 | 0.0 | 0.0 | 0.1 |
| 597.0 | A | 0.8 | 0.1 | 0.3 | 0.1 | 0.3 | 0.0 |
| 598.8 | A | 0.1 | 0.7 | 0.1 | 0.1 | 0.0 | 0.0 |
| 600.6 | A | 0.0 | 0.0 | 0.0 | 0.1 | 0.2 | 0.2 |
| 605.5 | A | 0.2 | 0.4 | 0.2 | 0.0 | 0.2 | 0.0 |
| 612.8 | A | 0.0 | 0.1 | 0.0 | 0.0 | 0.0 | 0.1 |
| 619.6 | A | 0.1 | 0.0 | 0.0 | 0.2 | 0.1 | 0.2 |
| 626.9 | A | 0.0 | 0.4 | 0.0 | 0.2 | 0.0 | 0.3 |
| 631.4 | A | 0.5 | 0.3 | 1.1 | 0.1 | 0.0 | 0.0 |
| 666.9 | A | 0.1 | 1.2 | 0.1 | 0.0 | 0.0 | 0.7 |
| 668.7 | A | 0.0 | 0.2 | 0.0 | 0.0 | 0.0 | 0.2 |
| 695.7 | A | 0.1 | 1.0 | 0.0 | 0.1 | 0.0 | 0.0 |

The polar modes' values are for transverse waves, and a geometry that makes a longitudinal or an oblique wave would shift them.

The Raman tensors are static ones, which hold for a laser well below the crystal's electronic transitions. On its k-mesh, r²SCAN+rVV10 gives a gap of 2.89 eV and a smallest direct gap of 2.93 eV. The r²SCAN run for the field gives a gap of 2.90 eV on its own mesh. HSE06 gives 3.71 eV, on the mesh of its run in a field. The laser's 2.33 eV is 0.56 eV below the smallest calculated gap, where the approach to resonance can already strengthen some lines more than others.

These gaps are only a guide to where absorption starts, since semilocal functionals tend to make gaps too small, a k-mesh can miss the band edges, and excitons are left out. The modes' frequencies and symmetries don't depend on the laser, but the strengths are those of scattering far from resonance, and a spectrum measured with this laser may have different ones.

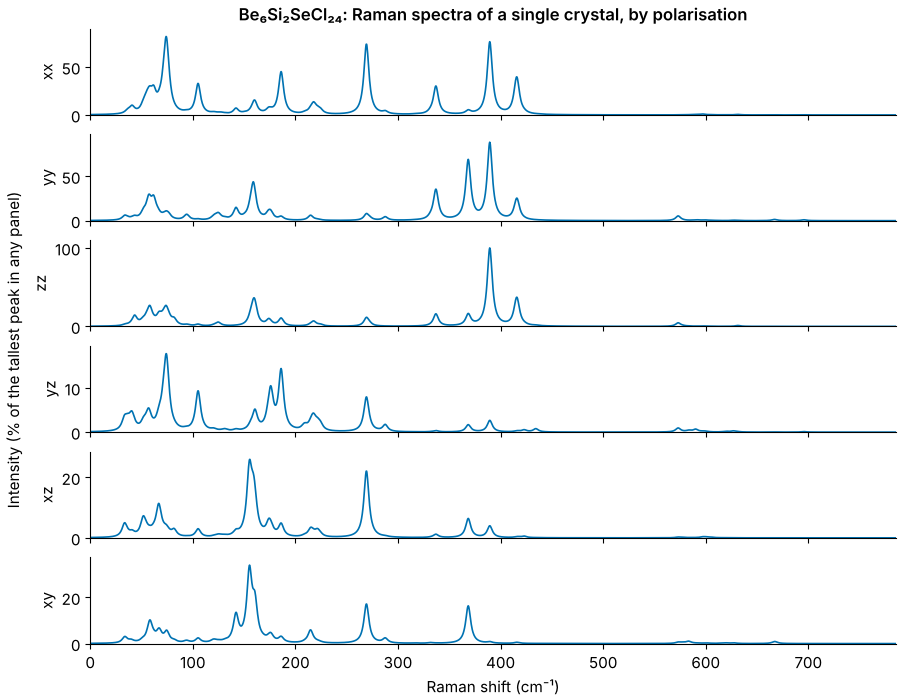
The Raman spectra of a single crystal of polymorph F2 of Be6Si2SeCl24 at 532 nm and 300 K, with resonance left out. Each panel's two letters are the Cartesian axes along which the incoming and the scattered light are polarised, and each has its own scale. Lines are drawn 6 cm⁻¹ wide.
